# Field gradients at the nuclei: La2GaCu10Si5Sb6, polymorph F1

La2GaCu10Si5Sb6 is treated as an alloy, with no charges.

A nucleus with a spin above 1/2 isn't spherical, so its energy depends on its direction in the gradient of the electric field at its site. That gradient is a traceless tensor, zero at a cubic site, and comes mostly from the atom's own p and d electrons close to the nucleus. It is therefore a sensitive mark of how a site is bonded. Its principal values are ordered so that |Vxx| ≤ |Vyy| ≤ |Vzz|, and it is described by Vzz and the asymmetry η = |Vxx − Vyy|/|Vzz|. The sign of Vzz means little where η is near 1.

VASP finds the tensor from the all-electron density that the PAW method rebuilds inside each atom. The structures are held as they were relaxed in r²SCAN+rVV10, and the dispersion term, which hardly touches the density, is left out here. Each run is made in r²SCAN and again in LAK, a meta-GGA of another design, and the difference is the error bar. Each functional has its own zero of total energy, so the two energies can't be compared. The bar shows how far a value hangs on the functional, and leaves out the error of the structure, vibrations and spin–orbit coupling. Like atoms' values are averaged. A gradient under 0.005×10²¹ V/m² is within the numerical noise, and gets no η or coupling.

The coupling C_Q = eQVzz/h sets the levels of H = h C_Q [3Iz² − I(I + 1) + η(Ix² − Iy²)]/(4I(2I − 1)), whose transitions in no magnetic field are the lines of quadrupole resonance. Nuclear constants, which are inputs: ⁶³Cu, spin 3/2, Q = -220 mb; ⁶⁹Ga, spin 3/2, Q = 171 mb; ¹²¹Sb, spin 5/2, Q = -543 mb; ¹³⁹La, spin 7/2, Q = 206 mb. The usual NMR nuclei of Si have no quadrupole moment, so their gradients split no NMR line.

Ordering of polymorph F1: F1-1, Cm, 24 atoms, standing for orderings with 100% of the polymorph's weight at 300 K. Taken as metals: La2GaCu10Si5Sb6, LaCuSb2, Cu4Si, Cu2Sb.

For reference, LaCuSb2, Cu4Si, Si, Cu2Sb and GaSb are relaxed in the same way and put through the same calculation. They made up the lowest mixture of competing phases at 0 K in the learned potential of the structure search. DFT may favour another mixture, so a sample that split could hold other phases, with other spectra.

## La2GaCu10Si5Sb6, polymorph F1, ordering F1-1

Within 0.02 Å its space group is Cm, and its cell of 24 atoms has these vectors in Å, which fix x, y and z: a₁ = (0.0000, -4.1317, 0.0000); a₂ = (-5.7775, 2.0658, -0.0003); a₃ = (1.4851, 0.0000, -18.2875). Each atom's number in VASP's tables for this cell (a supercell has its own), its site and its fractional coordinates are:

```
  1 Si1   0.12729 0.25458 0.61565
  2 Si2   0.91783 0.83565 0.62186
  3 Si3   0.52379 0.04758 0.04219
  4 Si4   0.39917 0.79834 0.54228
  5 Si5   0.60825 0.21650 0.53472
  6 Cu1   0.63194 0.26388 0.40223
  7 Cu2   0.45761 0.91523 0.30532
  8 Cu3   0.81745 0.63490 0.49573
  9 Cu4   0.35484 0.70967 0.96439
 10 Cu5   0.93852 0.87705 0.07131
 11 Cu6   0.50367 0.00734 0.16588
 12 Cu7   0.70795 0.41590 0.66067
 13 Cu8   0.33872 0.67745 0.67105
 14 Cu9   0.18710 0.37419 0.48538
 15 Cu10  0.89503 0.79007 0.75160
 16 Ga1   0.65657 0.31314 0.26082
 17 Sb1   0.55438 0.10877 0.76253
 18 Sb2   0.24838 0.49677 0.34361
 19 Sb3   0.90036 0.80072 0.21386
 20 Sb4   0.30807 0.61615 0.82220
 21 Sb5   0.97679 0.95358 0.40018
 22 Sb6   0.73166 0.46333 0.99048
 23 La1   0.04052 0.08105 0.90471
 24 La2   0.20551 0.41102 0.13134
```

| Site | Atoms in the cell | Neighbours (within 1.2 times either atom's nearest, as they are or scaled by covalent radii, with no atom but hydrogen between; a cation among anions lists only those) |
| --- | --- | --- |
| Si1 | 1 | 4 Cu at 2.39–2.57 Å; 3 Si at 2.43–2.54 Å |
| Si2 | 1 | 5 Cu at 2.42–2.58 Å; 3 Si at 2.43–2.53 Å |
| Si3 | 1 | 4 Cu at 2.30–2.37 Å; 1 Sb at 2.65 Å; 4 La at 3.28–3.29 Å |
| Si4 | 1 | 4 Cu at 2.40–2.58 Å; 3 Si at 2.43–2.53 Å |
| Si5 | 1 | 3 Si at 2.43–2.54 Å; 5 Cu at 2.46–2.58 Å |
| Cu1 | 1 | 1 Si at 2.47 Å; 4 Cu at 2.58–2.63 Å; 1 Ga at 2.63 Å; 4 Sb at 2.73 Å |
| Cu2 | 1 | 1 Ga at 2.50 Å; 5 Sb at 2.57–2.71 Å; 2 Cu at 2.58–2.66 Å |
| Cu3 | 1 | 4 Si at 2.40–2.58 Å; 3 Cu at 2.55–2.63 Å; 1 Sb at 2.64 Å |
| Cu4 | 1 | 1 Si at 2.32 Å; 3 Sb at 2.58–2.62 Å; 2 Cu at 2.96 Å; 2 La at 3.23 Å; 2 La at 3.64–3.71 Å |
| Cu5 | 1 | 2 Si at 2.37 Å; 2 Sb at 2.69–2.71 Å; 4 Cu at 2.76–2.96 Å; 4 La at 3.19–3.63 Å |
| Cu6 | 1 | 1 Si at 2.30 Å; 1 Ga at 2.38 Å; 2 Sb at 2.58 Å; 3 Cu at 2.66–2.76 Å; 3 La at 3.22–3.45 Å |
| Cu7 | 1 | 4 Si at 2.39–2.58 Å; 3 Cu at 2.56–2.62 Å; 1 Sb at 2.68 Å |
| Cu8 | 1 | 4 Si at 2.46–2.57 Å; 4 Cu at 2.56–2.59 Å; 2 Sb at 2.82–2.89 Å |
| Cu9 | 1 | 4 Si at 2.46–2.58 Å; 4 Cu at 2.55–2.62 Å; 2 Sb at 2.75–2.78 Å |
| Cu10 | 1 | 1 Si at 2.42 Å; 3 Cu at 2.59–2.62 Å; 4 Sb at 2.68–2.76 Å; 1 La at 3.15 Å |
| Ga1 | 1 | 3 Cu at 2.38–2.63 Å; 3 Sb at 2.73–3.01 Å; 2 La at 3.23 Å |
| Sb1 | 1 | 4 Cu at 2.68–2.89 Å; 1 Sb at 3.13 Å; 2 La at 3.34 Å |
| Sb2 | 1 | 4 Cu at 2.57–2.75 Å; 2 Ga at 2.73 Å; 1 La at 3.89 Å |
| Sb3 | 1 | 5 Cu at 2.58–2.71 Å; 1 Ga at 3.01 Å; 2 La at 3.33 Å |
| Sb4 | 1 | 4 Cu at 2.62–2.82 Å; 1 Sb at 3.13 Å; 3 La at 3.55–3.62 Å |
| Sb5 | 1 | 6 Cu at 2.64–2.78 Å |
| Sb6 | 1 | 3 Cu at 2.58–2.71 Å; 1 Si at 2.65 Å; 4 La at 3.33–3.34 Å |
| La1 | 1 | 5 Cu at 3.15–3.71 Å; 2 Si at 3.28 Å; 7 Sb at 3.33–3.62 Å; 3 La at 4.13–4.43 Å |
| La2 | 1 | 7 Cu at 3.19–3.64 Å; 2 Ga at 3.23 Å; 2 Si at 3.29 Å; 4 Sb at 3.33–3.34 Å; 1 Sb at 3.89 Å; 3 La at 4.13–4.43 Å |

The main run is in r²SCAN, on a 6×4×2 mesh of k-points. Its settings, its last cycles and its gradients are:

```
ENCUT = 600
LASPH = True
EDIFF = 7.2e-06
ISMEAR = 0
SIGMA = 0.1
METAGGA = R2SCAN
LEFG = True

       N       E                     dE             d eps       ncg     rms          rms(c)
DAV:  49    -0.381539212836E+03   -0.59277E-04   -0.36742E-04 13216   0.150E-01    0.552E-01
DAV:  50    -0.381539223761E+03   -0.10925E-04   -0.11719E-04 13576   0.962E-02    0.508E-01
DAV:  51    -0.381539224534E+03   -0.77242E-06   -0.27021E-05  8752   0.684E-02
   1 F= -.38153922E+03 E0= -.38151697E+03  d E =-.445087E-01

Electric field gradients (V/A^2)
---------------------------------------------------------------------
 ion       V_xx      V_yy      V_zz      V_xy      V_xz      V_yz
---------------------------------------------------------------------
   1     -14.417    -9.029    23.445     0.000   -20.308    -0.000
   2      -6.957     6.931     0.026     0.000    13.744     0.000
   3      36.295   -16.720   -19.574    -0.000   -22.992     0.000
   4      -4.552    -9.394    13.947    -0.000   -16.217    -0.000
   5      -8.921     3.383     5.539     0.000     8.064    -0.000
   6      -5.115     6.172    -1.057     0.006   -20.650     0.000
   7     -14.613    17.803    -3.190     0.004    -0.125    -0.000
   8      -2.365   -11.554    13.919     0.011   -12.688    -0.000
   9     -14.336    13.984     0.351    -0.006    -3.842    -0.000
  10       1.782   -10.120     8.338    -0.002     1.133     0.000
  11      -2.836     4.842    -2.006     0.001     1.083     0.000
  12     -10.001    -9.024    19.025     0.008   -13.776    -0.000
  13       0.622   -14.299    13.676     0.007     0.715    -0.000
  14      -3.211    -9.506    12.717     0.010     4.317     0.000
  15      10.440     4.155   -14.596     0.001   -14.402     0.000
  16      19.125    27.653   -46.778     0.000   -28.435     0.000
  17     263.993   -55.256  -208.737    -0.000    54.895     0.000
  18     -18.177    26.086    -7.909     0.000   -29.308     0.000
  19       9.959   -88.917    78.958    -0.000   -25.862    -0.000
  20      -0.443    -1.666     2.109     0.000   -91.240    -0.000
  21     -24.922   -22.922    47.844    -0.000   124.950    -0.000
  22     171.213  -108.375   -62.838    -0.000   -98.679    -0.000
  23      55.311   -10.126   -45.185     0.000    -3.323     0.000
  24     -16.969   -30.740    47.709     0.000   -15.877     0.000
```

For an error bar it is repeated in LAK, on a 6×4×2 mesh of k-points. Its settings, its last cycles and its gradients are:

```
ENCUT = 600
LASPH = True
EDIFF = 4.8e-06
ISMEAR = 0
SIGMA = 0.1
METAGGA = LAK
LEFG = True

       N       E                     dE             d eps       ncg     rms          rms(c)
DAV:  41     0.347918057668E+03   -0.90465E-04   -0.55621E-06  6264   0.500E-02    0.124E-01
DAV:  42     0.347917935780E+03   -0.12189E-03   -0.27163E-05  8280   0.670E-02    0.141E-01
DAV:  43     0.347917936875E+03    0.10952E-05   -0.75661E-06  6848   0.601E-02
   1 F= 0.34791794E+03 E0= 0.34793890E+03  d E =-.419298E-01

Electric field gradients (V/A^2)
---------------------------------------------------------------------
 ion       V_xx      V_yy      V_zz      V_xy      V_xz      V_yz
---------------------------------------------------------------------
   1     -15.188    -7.935    23.123     0.000   -21.750    -0.000
   2      -7.534     7.484     0.049     0.000    14.868     0.000
   3      36.965   -16.992   -19.972    -0.000   -23.391     0.000
   4      -5.551    -8.509    14.060    -0.000   -17.856    -0.000
   5      -9.518     3.863     5.655     0.000     9.376     0.000
   6      -3.092     6.547    -3.454     0.000   -19.701    -0.000
   7     -14.360    17.896    -3.536     0.001     1.226    -0.000
   8      -4.043   -13.234    17.278     0.002   -13.946     0.000
   9     -16.454    16.142     0.313    -0.001    -5.402    -0.000
  10       2.115   -13.208    11.093     0.004     1.883     0.000
  11      -1.507     7.248    -5.741     0.004     1.235     0.000
  12     -11.240   -10.860    22.100     0.002   -15.678    -0.000
  13      -0.144   -16.102    16.247     0.004     1.312     0.000
  14      -3.995   -10.430    14.425     0.003     4.981     0.000
  15      13.570     3.573   -17.143     0.004   -14.050     0.000
  16      18.609    26.549   -45.158    -0.000   -27.907    -0.000
  17     220.781   -42.603  -178.179     0.000    38.955     0.000
  18     -14.379    19.388    -5.010     0.000   -19.833     0.000
  19      19.999   -83.647    63.648    -0.000   -10.197    -0.000
  20      14.760    -1.862   -12.898     0.001   -78.284    -0.000
  21     -16.753   -32.038    48.791     0.000   103.363    -0.000
  22     141.865   -90.208   -51.656    -0.000   -83.044    -0.000
  23      62.872   -15.170   -47.702     0.000    -5.739    -0.000
  24     -11.142   -35.725    46.867     0.000   -18.051    -0.000
```

At Sb1, atom 17 of the table, the tensor's principal values are -55.26, -215.03 and 270.28 V/Å². As 1 V/Å² is 10²⁰ V/m², Vzz = 27.028×10²¹ V/m², and η = |-5.526 − (-21.503)|/27.028 = 0.59. Its coupling is C_Q = eQVzz/h = 0.02418 × (-543) × (27.028) = -354.874 MHz.

| Site | Atoms | Vzz (10²¹ V/m²) | η |
| --- | --- | --- | --- |
| Si1 | 1 | +3.228 ± 0.067 | 0.44 ± 0.08 |
| Si2 | 1 | -1.765 ± 0.144 | 0.21 ± <0.01 |
| Si3 | 1 | +4.454 ± 0.080 | 0.25 ± <0.01 |
| Si4 | 1 | +2.337 ± 0.126 | 0.20 ± 0.11 |
| Si5 | 1 | -1.252 ± 0.147 | 0.46 ± 0.01 |
| Cu1 | 1 | -2.384 ± 0.086 | 0.48 ± 0.05 |
| Cu2 | 1 | +1.780 ± 0.009 | 0.64 ± 0.02 |
| Cu3 | 1 | +2.085 ± 0.332 | 0.11 ± 0.01 |
| Cu4 | 1 | -1.528 ± 0.276 | 0.83 ± 0.04 |
| Cu5 | 1 | -1.012 ± 0.309 | 0.69 ± 0.05 |
| Cu6 | 1 | +0.484 ± 0.241 | 0.48 ± 0.20 |
| Cu7 | 1 | +2.452 ± 0.379 | 0.26 ± 0.03 |
| Cu8 | 1 | -1.430 ± 0.205 | 0.92 ± 0.05 |
| Cu9 | 1 | +1.381 ± 0.187 | 0.38 ± 0.05 |
| Cu10 | 1 | -2.116 ± 0.144 | 0.61 ± 0.08 |
| Ga1 | 1 | -5.735 ± 0.170 | 0.04 ± 0.01 |
| Sb1 | 1 | +27.028 ± 4.573 | 0.59 ± 0.03 |
| Sb2 | 1 | -4.280 ± 1.272 | 0.22 ± 0.07 |
| Sb3 | 1 | -8.892 ± 0.527 | 0.97 ± 0.39 |
| Sb4 | 1 | +9.208 ± 1.165 | 0.96 ± 0.01 |
| Sb5 | 1 | +14.160 ± 1.715 | 0.68 ± 0.19 |
| Sb6 | 1 | +20.726 ± 3.465 | 0.05 ± <0.01 |
| La1 | 1 | +5.542 ± 0.775 | 0.63 ± 0.11 |
| La2 | 1 | +5.140 ± 0.063 | 0.20 ± 0.18 |

| Site | Nucleus | C_Q (MHz) | Lines with no applied or hyperfine field (MHz) |
| --- | --- | --- | --- |
| Cu1 | ⁶³Cu | +12.68 ± 0.46 | 6.58 |
| Cu2 | ⁶³Cu | -9.47 ± 0.05 | 5.05 |
| Cu3 | ⁶³Cu | -11.09 ± 1.77 | 5.56 |
| Cu4 | ⁶³Cu | +8.13 ± 1.47 | 4.51 |
| Cu5 | ⁶³Cu | +5.38 ± 1.64 | 2.89 |
| Cu6 | ⁶³Cu | -2.58 ± 1.28 | 1.34 |
| Cu7 | ⁶³Cu | -13.04 ± 2.02 | 6.60 |
| Cu8 | ⁶³Cu | +7.61 ± 1.09 | 4.30 |
| Cu9 | ⁶³Cu | -7.35 ± 1.00 | 3.76 |
| Cu10 | ⁶³Cu | +11.26 ± 0.77 | 5.96 |
| Ga1 | ⁶⁹Ga | -23.71 ± 0.70 | 11.86 |
| Sb1 | ¹²¹Sb | -354.9 ± 60.0 | 70.5, 100.5 |
| Sb2 | ¹²¹Sb | +56.2 ± 16.7 | 8.9, 16.7 |
| Sb3 | ¹²¹Sb | +116.7 ± 6.9 | 30.3, 31.0 |
| Sb4 | ¹²¹Sb | -120.9 ± 15.3 | 31.2, 32.2 |
| Sb5 | ¹²¹Sb | -185.9 ± 22.5 | 39.3, 51.9 |
| Sb6 | ¹²¹Sb | -272.1 ± 45.5 | 40.9, 81.6 |
| La1 | ¹³⁹La | +27.61 ± 3.86 | 3.81, 3.59, 5.66 |
| La2 | ¹³⁹La | +25.60 ± 0.31 | 2.07, 3.59, 5.46 |

## LaCuSb2, a competing phase

Within 0.02 Å its space group is P4/nmm, and its cell of 8 atoms has these vectors in Å, which fix x, y and z: a₁ = (4.3571, 0.0000, 0.0000); a₂ = (0.0000, 4.3571, 0.0000); a₃ = (0.0000, 0.0000, 10.4851). Each atom's number in VASP's tables for this cell (a supercell has its own), its site and its fractional coordinates are:

```
  1 Cu1   0.50000 0.50000 0.50000
  2 Cu1   0.00000 0.00000 0.50000
  3 Sb1   0.50000 0.50000 0.00000
  4 Sb1   0.00000 0.00000 0.00000
  5 Sb2   0.00000 0.50000 0.35567
  6 Sb2   0.50000 0.00000 0.64433
  7 La1   0.00000 0.50000 0.74954
  8 La1   0.50000 0.00000 0.25046
```

| Site | Atoms in the cell | Neighbours (within 1.2 times either atom's nearest, as they are or scaled by covalent radii, with no atom but hydrogen between; a cation among anions lists only those) |
| --- | --- | --- |
| Cu1 | 2 | 4 Sb at 2.65 Å; 4 Cu at 3.08 Å; 4 La at 3.40 Å |
| Sb1 | 2 | 4 Sb at 3.08 Å; 4 La at 3.41 Å |
| Sb2 | 2 | 4 Cu at 2.65 Å; 4 La at 3.27 Å |
| La1 | 2 | 8 Sb at 3.27–3.41 Å; 4 Cu at 3.40 Å; 4 La at 4.36 Å |

The main run is in r²SCAN, on a 10×10×4 mesh of k-points. Its settings, its last cycles and its gradients are:

```
ENCUT = 600
LASPH = True
EDIFF = 1.6e-06
ISMEAR = 0
SIGMA = 0.1
METAGGA = R2SCAN
LEFG = True

       N       E                     dE             d eps       ncg     rms          rms(c)
DAV:  17    -0.190278031015E+03   -0.33279E-05   -0.18952E-05  9180   0.666E-02    0.133E-02
DAV:  18    -0.190278033600E+03   -0.25856E-05   -0.60329E-06  6708   0.497E-02    0.262E-02
DAV:  19    -0.190278033634E+03   -0.33731E-07   -0.44781E-06  6896   0.405E-02
   1 F= -.19027803E+03 E0= -.19027051E+03  d E =-.150512E-01

Electric field gradients (V/A^2)
---------------------------------------------------------------------
 ion       V_xx      V_yy      V_zz      V_xy      V_xz      V_yz
---------------------------------------------------------------------
   1       0.607     0.607    -1.213    -0.000    -0.000    -0.000
   2       0.607     0.607    -1.213     0.000    -0.000    -0.000
   3     202.217   202.217  -404.434     0.000     0.000    -0.000
   4     202.217   202.217  -404.434    -0.000    -0.000    -0.000
   5     -16.435   -16.435    32.871     0.000    -0.000    -0.000
   6     -16.435   -16.435    32.871     0.000    -0.000    -0.000
   7      -7.133    -7.133    14.266     0.000     0.000     0.000
   8      -7.133    -7.133    14.266     0.000    -0.000     0.000
```

For an error bar it is repeated in LAK, on a 10×10×4 mesh of k-points. Its settings, its last cycles and its gradients are:

```
ENCUT = 600
LASPH = True
EDIFF = 1.6e-06
ISMEAR = 0
SIGMA = 0.1
METAGGA = LAK
LEFG = True

       N       E                     dE             d eps       ncg     rms          rms(c)
DAV:  20     0.203769503855E+03    0.42121E-04   -0.16972E-05  8280   0.560E-02    0.487E-03
DAV:  21     0.203769510203E+03    0.63476E-05   -0.39895E-06  6800   0.450E-02    0.841E-03
DAV:  22     0.203769509322E+03   -0.88102E-06   -0.12045E-06  6040   0.304E-02
   1 F= 0.20376951E+03 E0= 0.20377727E+03  d E =-.155289E-01

Electric field gradients (V/A^2)
---------------------------------------------------------------------
 ion       V_xx      V_yy      V_zz      V_xy      V_xz      V_yz
---------------------------------------------------------------------
   1       0.399     0.399    -0.798    -0.000    -0.000    -0.000
   2       0.399     0.399    -0.798    -0.000    -0.000    -0.000
   3     175.259   175.259  -350.518     0.000    -0.000    -0.000
   4     175.259   175.259  -350.518    -0.000     0.000     0.000
   5      -8.605    -8.605    17.210     0.000    -0.000    -0.000
   6      -8.605    -8.605    17.210     0.000    -0.000    -0.000
   7      -7.160    -7.160    14.321     0.000    -0.000     0.000
   8      -7.160    -7.160    14.321    -0.000    -0.000     0.000
```

At Sb1, atom 3 of the table, the tensor's principal values are 202.22, 202.22 and -404.43 V/Å². As 1 V/Å² is 10²⁰ V/m², Vzz = -40.443×10²¹ V/m², and η = |20.222 − (20.222)|/40.443 = 0.00. Its coupling is C_Q = eQVzz/h = 0.02418 × (-543) × (-40.443) = 531.009 MHz.

| Site | Atoms | Vzz (10²¹ V/m²) | η |
| --- | --- | --- | --- |
| Cu1 | 2 | -0.121 ± 0.041 | 0.00 ± <0.01 |
| Sb1 | 2 | -40.443 ± 5.392 | 0.00 ± <0.01 |
| Sb2 | 2 | +3.287 ± 1.566 | 0.00 ± <0.01 |
| La1 | 2 | +1.427 ± 0.005 | 0.00 ± <0.01 |

| Site | Nucleus | C_Q (MHz) | Lines with no applied or hyperfine field (MHz) |
| --- | --- | --- | --- |
| Cu1 | ⁶³Cu | +0.645 ± 0.221 | 0.323 |
| Sb1 | ¹²¹Sb | +531.0 ± 70.8 | 79.7, 159.3 |
| Sb2 | ¹²¹Sb | -43.2 ± 20.6 | 6.5, 12.9 |
| La1 | ¹³⁹La | +7.11 ± 0.03 | 0.51, 1.02, 1.52 |

## Cu4Si, a competing phase

Within 0.02 Å its space group is P213, and its cell of 20 atoms has these vectors in Å, which fix x, y and z: a₁ = (6.1350, 0.0000, 0.0000); a₂ = (0.0000, 6.1350, 0.0000); a₃ = (0.0000, 0.0000, 6.1350). Each atom's number in VASP's tables for this cell (a supercell has its own), its site and its fractional coordinates are:

```
  1 Si1   0.69097 0.69097 0.69097
  2 Si1   0.19097 0.80903 0.30903
  3 Si1   0.30903 0.19097 0.80903
  4 Si1   0.80903 0.30903 0.19097
  5 Cu1   0.29927 0.54470 0.62870
  6 Cu1   0.79927 0.95530 0.37130
  7 Cu1   0.70073 0.04470 0.87130
  8 Cu1   0.54470 0.62870 0.29927
  9 Cu1   0.20073 0.45530 0.12870
 10 Cu1   0.95530 0.37130 0.79927
 11 Cu1   0.04470 0.87130 0.70073
 12 Cu1   0.45530 0.12870 0.20073
 13 Cu1   0.62870 0.29927 0.54470
 14 Cu1   0.87130 0.70073 0.04470
 15 Cu1   0.12870 0.20073 0.45530
 16 Cu1   0.37130 0.79927 0.95530
 17 Cu2   0.06250 0.06250 0.06250
 18 Cu2   0.56250 0.43750 0.93750
 19 Cu2   0.93750 0.56250 0.43750
 20 Cu2   0.43750 0.93750 0.56250
```

| Site | Atoms in the cell | Neighbours (within 1.2 times either atom's nearest, as they are or scaled by covalent radii, with no atom but hydrogen between; a cation among anions lists only those) |
| --- | --- | --- |
| Si1 | 4 | 12 Cu at 2.31–2.63 Å |
| Cu1 | 12 | 3 Si at 2.44–2.63 Å; 9 Cu at 2.51–2.59 Å |
| Cu2 | 4 | 3 Si at 2.31 Å; 9 Cu at 2.51–2.59 Å |

The main run is in r²SCAN, on a 7×7×7 mesh of k-points. Its settings, its last cycles and its gradients are:

```
ENCUT = 600
LASPH = True
EDIFF = 4e-06
ISMEAR = 0
SIGMA = 0.1
METAGGA = R2SCAN
LEFG = True

       N       E                     dE             d eps       ncg     rms          rms(c)
DAV:  12    -0.210194737272E+03   -0.41443E-04   -0.28906E-06  4292   0.192E-02    0.122E-02
DAV:  13    -0.210194746868E+03   -0.95960E-05   -0.43724E-06  4044   0.826E-03    0.767E-03
DAV:  14    -0.210194749239E+03   -0.23706E-05   -0.88832E-07  4014   0.403E-03
   1 F= -.21019475E+03 E0= -.21017687E+03  d E =-.357492E-01

Electric field gradients (V/A^2)
---------------------------------------------------------------------
 ion       V_xx      V_yy      V_zz      V_xy      V_xz      V_yz
---------------------------------------------------------------------
   1       0.000     0.000    -0.000     2.970     2.970     2.970
   2       0.000     0.000    -0.000    -2.970    -2.970     2.970
   3       0.000    -0.000     0.000    -2.970     2.970    -2.970
   4       0.000    -0.000     0.000     2.970    -2.970    -2.970
   5      -8.584    -1.048     9.632    -1.814    -1.426    -9.270
   6      -8.584    -1.048     9.632     1.814     1.426    -9.270
   7      -8.584    -1.048     9.632     1.814    -1.426     9.270
   8      -1.048     9.632    -8.584    -9.270    -1.814    -1.426
   9      -8.584    -1.048     9.632    -1.814     1.426     9.270
  10      -1.048     9.632    -8.584    -9.270     1.814     1.426
  11      -1.048     9.632    -8.584     9.270     1.814    -1.426
  12      -1.048     9.632    -8.584     9.270    -1.814     1.426
  13       9.632    -8.584    -1.048    -1.426    -9.270    -1.814
  14       9.632    -8.584    -1.048    -1.426     9.270     1.814
  15       9.632    -8.584    -1.048     1.426     9.270    -1.814
  16       9.632    -8.584    -1.048     1.426    -9.270     1.814
  17       0.000    -0.000     0.000    -7.442    -7.442    -7.442
  18       0.000    -0.000     0.000     7.442     7.442    -7.442
  19       0.000    -0.000     0.000     7.442    -7.442     7.442
  20       0.000    -0.000     0.000    -7.442     7.442     7.442
```

For an error bar it is repeated in LAK, on a 7×7×7 mesh of k-points. Its settings, its last cycles and its gradients are:

```
ENCUT = 600
LASPH = True
EDIFF = 4e-06
ISMEAR = 0
SIGMA = 0.1
METAGGA = LAK
LEFG = True

       N       E                     dE             d eps       ncg     rms          rms(c)
DAV:  13     0.164632029380E+03    0.12704E-04   -0.12569E-05  5350   0.257E-02    0.138E-02
DAV:  14     0.164632034487E+03    0.51070E-05   -0.87434E-07  4016   0.454E-03    0.109E-02
DAV:  15     0.164632034483E+03   -0.35798E-08   -0.24203E-07  4006   0.261E-03
   1 F= 0.16463203E+03 E0= 0.16464960E+03  d E =-.351253E-01

Electric field gradients (V/A^2)
---------------------------------------------------------------------
 ion       V_xx      V_yy      V_zz      V_xy      V_xz      V_yz
---------------------------------------------------------------------
   1      -0.000     0.000     0.000     2.843     2.843     2.843
   2      -0.000    -0.000     0.000    -2.843    -2.843     2.843
   3      -0.000    -0.000     0.000    -2.843     2.843    -2.843
   4       0.000    -0.000     0.000     2.843    -2.843    -2.843
   5      -8.934    -2.874    11.808    -4.005    -3.807    -5.619
   6      -8.934    -2.874    11.808     4.005     3.807    -5.619
   7      -8.934    -2.874    11.808     4.005    -3.807     5.619
   8      -2.874    11.808    -8.934    -5.619    -4.005    -3.807
   9      -8.934    -2.874    11.808    -4.005     3.807     5.619
  10      -2.874    11.808    -8.934    -5.619     4.005     3.807
  11      -2.874    11.808    -8.934     5.619     4.005    -3.807
  12      -2.874    11.808    -8.934     5.619    -4.005     3.807
  13      11.808    -8.934    -2.874    -3.807    -5.619    -4.005
  14      11.808    -8.934    -2.874    -3.807     5.619     4.005
  15      11.808    -8.934    -2.874     3.807     5.619    -4.005
  16      11.808    -8.934    -2.874     3.807    -5.619     4.005
  17      -0.000    -0.000     0.000    -5.722    -5.722    -5.722
  18      -0.000    -0.000     0.000     5.722     5.722    -5.722
  19       0.000    -0.000    -0.000     5.722    -5.722     5.722
  20      -0.000     0.000     0.000    -5.722     5.722     5.722
```

At Cu1, atom 5 of the table, the tensor's principal values are -4.97, -10.03 and 14.99 V/Å². As 1 V/Å² is 10²⁰ V/m², Vzz = 1.499×10²¹ V/m², and η = |-0.497 − (-1.003)|/1.499 = 0.34. Its coupling is C_Q = eQVzz/h = 0.02418 × (-220) × (1.499) = -7.977 MHz.

| Site | Atoms | Vzz (10²¹ V/m²) | η |
| --- | --- | --- | --- |
| Si1 | 4 | +0.594 ± 0.025 | 0.00 ± <0.01 |
| Cu1 | 12 | +1.499 ± 0.103 | 0.34 ± 0.44 |
| Cu2 | 4 | -1.488 ± 0.344 | 0.00 ± <0.01 |

| Site | Nucleus | C_Q (MHz) | Lines with no applied or hyperfine field (MHz) |
| --- | --- | --- | --- |
| Cu1 | ⁶³Cu | -7.98 ± 0.55 | 4.06 |
| Cu2 | ⁶³Cu | +7.92 ± 1.83 | 3.96 |

## Si, a competing phase

Within 0.02 Å its space group is Fd-3m, and its cell of 2 atoms has these vectors in Å, which fix x, y and z: a₁ = (0.0000, 2.7163, 2.7163); a₂ = (2.7163, 0.0000, 2.7163); a₃ = (2.7163, 2.7163, 0.0000). Each atom's number in VASP's tables for this cell (a supercell has its own), its site and its fractional coordinates are:

```
  1 Si1   0.75000 0.75000 0.75000
  2 Si1   0.50000 0.50000 0.50000
```

| Site | Atoms in the cell | Neighbours (within 1.2 times either atom's nearest, as they are or scaled by covalent radii, with no atom but hydrogen between; a cation among anions lists only those) |
| --- | --- | --- |
| Si1 | 2 | 4 Si at 2.35 Å |

The main run is in r²SCAN, on a 7×7×7 mesh of k-points. Its settings, its last cycles and its gradients are:

```
ENCUT = 600
LASPH = True
EDIFF = 4e-07
ISMEAR = 0
SIGMA = 0.03
METAGGA = R2SCAN
LEFG = True

       N       E                     dE             d eps       ncg     rms          rms(c)
DAV:   4    -0.175417394033E+02   -0.37440E-04   -0.38365E-06  1104   0.117E-02    0.236E-02
DAV:   5    -0.175417422947E+02   -0.28914E-05   -0.10842E-06   736   0.512E-03    0.228E-03
DAV:   6    -0.175417422299E+02    0.64846E-07   -0.23460E-08   880   0.830E-04
   1 F= -.17541742E+02 E0= -.17541742E+02  d E =-.786092E-18

Electric field gradients (V/A^2)
---------------------------------------------------------------------
 ion       V_xx      V_yy      V_zz      V_xy      V_xz      V_yz
---------------------------------------------------------------------
   1       0.000     0.000    -0.000     0.000     0.000     0.000
   2       0.000     0.000    -0.000     0.000     0.000     0.000
```

For an error bar it is repeated in LAK, on a 7×7×7 mesh of k-points. Its settings, its last cycles and its gradients are:

```
ENCUT = 600
LASPH = True
EDIFF = 4e-07
ISMEAR = 0
SIGMA = 0.03
METAGGA = LAK
LEFG = True

       N       E                     dE             d eps       ncg     rms          rms(c)
DAV:   6    -0.862754833425E+01   -0.19201E-05   -0.89960E-07  1184   0.731E-03    0.234E-03
DAV:   7    -0.862754960586E+01   -0.12716E-05   -0.14228E-07   752   0.249E-03    0.172E-03
DAV:   8    -0.862754955338E+01    0.52474E-07   -0.44720E-09   624   0.463E-04
   1 F= -.86275496E+01 E0= -.86275496E+01  d E =-.700848E-14

Electric field gradients (V/A^2)
---------------------------------------------------------------------
 ion       V_xx      V_yy      V_zz      V_xy      V_xz      V_yz
---------------------------------------------------------------------
   1       0.000     0.000    -0.000     0.000     0.000     0.000
   2       0.000     0.000    -0.000     0.000     0.000     0.000
```

Every gradient is under 0.005×10²¹ V/m², which is the numerical noise.

| Site | Atoms | Vzz (10²¹ V/m²) | η |
| --- | --- | --- | --- |
| Si1 | 2 | +0.000 ± <0.001 | none |

## Cu2Sb, a competing phase

Within 0.02 Å its space group is P4/nmm, and its cell of 6 atoms has these vectors in Å, which fix x, y and z: a₁ = (3.9850, 0.0000, 0.0000); a₂ = (0.0000, 3.9850, 0.0000); a₃ = (0.0000, 0.0000, 6.0167). Each atom's number in VASP's tables for this cell (a supercell has its own), its site and its fractional coordinates are:

```
  1 Cu1   0.00000 0.00000 0.00000
  2 Cu1   0.50000 0.50000 0.00000
  3 Cu2   0.50000 0.00000 0.26632
  4 Cu2   0.00000 0.50000 0.73368
  5 Sb1   0.50000 0.00000 0.70210
  6 Sb1   0.00000 0.50000 0.29790
```

| Site | Atoms in the cell | Neighbours (within 1.2 times either atom's nearest, as they are or scaled by covalent radii, with no atom but hydrogen between; a cation among anions lists only those) |
| --- | --- | --- |
| Cu1 | 2 | 8 Cu at 2.56–2.82 Å; 4 Sb at 2.68 Å |
| Cu2 | 2 | 4 Cu at 2.56 Å; 5 Sb at 2.62–2.82 Å |
| Sb1 | 2 | 9 Cu at 2.62–2.82 Å |

The main run is in r²SCAN, on a 10×10×7 mesh of k-points. Its settings, its last cycles and its gradients are:

```
ENCUT = 600
LASPH = True
EDIFF = 1.2e-06
ISMEAR = 0
SIGMA = 0.1
METAGGA = R2SCAN
LEFG = True

       N       E                     dE             d eps       ncg     rms          rms(c)
DAV:  13    -0.946537784118E+02   -0.37734E-05   -0.45507E-06  9072   0.372E-02    0.356E-02
DAV:  14    -0.946537833079E+02   -0.48961E-05   -0.30944E-06  7120   0.489E-02    0.105E-02
DAV:  15    -0.946537837651E+02   -0.45715E-06   -0.72255E-07  5216   0.249E-02
   1 F= -.94653784E+02 E0= -.94649621E+02  d E =-.832554E-02

Electric field gradients (V/A^2)
---------------------------------------------------------------------
 ion       V_xx      V_yy      V_zz      V_xy      V_xz      V_yz
---------------------------------------------------------------------
   1      -2.725    -2.725     5.449    -0.000     0.000    -0.000
   2      -2.725    -2.725     5.449     0.000    -0.000    -0.000
   3       5.752     5.752   -11.504     0.000     0.000     0.000
   4       5.752     5.752   -11.504    -0.000     0.000     0.000
   5      45.870    45.870   -91.740     0.000     0.000    -0.000
   6      45.870    45.870   -91.740    -0.000     0.000     0.000
```

For an error bar it is repeated in LAK, on a 10×10×7 mesh of k-points. Its settings, its last cycles and its gradients are:

```
ENCUT = 600
LASPH = True
EDIFF = 1.2e-06
ISMEAR = 0
SIGMA = 0.1
METAGGA = LAK
LEFG = True

       N       E                     dE             d eps       ncg     rms          rms(c)
DAV:  16     0.103467858126E+03   -0.48432E-05   -0.32873E-07  5376   0.213E-02    0.192E-03
DAV:  17     0.103467853922E+03   -0.42036E-05   -0.31663E-07  5240   0.167E-02    0.445E-04
DAV:  18     0.103467853533E+03   -0.38981E-06   -0.21246E-07  5360   0.187E-02
   1 F= 0.10346785E+03 E0= 0.10347227E+03  d E =-.883413E-02

Electric field gradients (V/A^2)
---------------------------------------------------------------------
 ion       V_xx      V_yy      V_zz      V_xy      V_xz      V_yz
---------------------------------------------------------------------
   1      -2.054    -2.054     4.107    -0.000     0.000     0.000
   2      -2.054    -2.054     4.107     0.000     0.000    -0.000
   3       5.690     5.690   -11.381     0.000     0.000     0.000
   4       5.690     5.690   -11.381     0.000     0.000    -0.000
   5      39.177    39.177   -78.353    -0.000     0.000    -0.000
   6      39.177    39.177   -78.353    -0.000     0.000    -0.000
```

At Sb1, atom 5 of the table, the tensor's principal values are 45.87, 45.87 and -91.74 V/Å². As 1 V/Å² is 10²⁰ V/m², Vzz = -9.174×10²¹ V/m², and η = |4.587 − (4.587)|/9.174 = 0.00. Its coupling is C_Q = eQVzz/h = 0.02418 × (-543) × (-9.174) = 120.452 MHz.

| Site | Atoms | Vzz (10²¹ V/m²) | η |
| --- | --- | --- | --- |
| Cu1 | 2 | +0.545 ± 0.134 | 0.00 ± <0.01 |
| Cu2 | 2 | -1.150 ± 0.012 | 0.00 ± <0.01 |
| Sb1 | 2 | -9.174 ± 1.339 | 0.00 ± <0.01 |

| Site | Nucleus | C_Q (MHz) | Lines with no applied or hyperfine field (MHz) |
| --- | --- | --- | --- |
| Cu1 | ⁶³Cu | -2.90 ± 0.71 | 1.45 |
| Cu2 | ⁶³Cu | +6.12 ± 0.07 | 3.06 |
| Sb1 | ¹²¹Sb | +120.5 ± 17.6 | 18.1, 36.1 |

## GaSb, a competing phase

Within 0.02 Å its space group is F-43m, and its cell of 2 atoms has these vectors in Å, which fix x, y and z: a₁ = (0.0000, 3.0547, 3.0547); a₂ = (3.0547, 0.0000, 3.0547); a₃ = (3.0547, 3.0547, 0.0000). Each atom's number in VASP's tables for this cell (a supercell has its own), its site and its fractional coordinates are:

```
  1 Ga1   0.25000 0.25000 0.25000
  2 Sb1   0.00000 0.00000 0.00000
```

| Site | Atoms in the cell | Neighbours (within 1.2 times either atom's nearest, as they are or scaled by covalent radii, with no atom but hydrogen between; a cation among anions lists only those) |
| --- | --- | --- |
| Ga1 | 1 | 4 Sb at 2.65 Å |
| Sb1 | 1 | 4 Ga at 2.65 Å |

The main run is in r²SCAN, on a 7×7×7 mesh of k-points. Its settings, its last cycles and its gradients are:

```
ENCUT = 600
LASPH = True
EDIFF = 4e-07
ISMEAR = 0
SIGMA = 0.03
METAGGA = R2SCAN
LEFG = True

       N       E                     dE             d eps       ncg     rms          rms(c)
DAV:  11    -0.376341127351E+02    0.35970E-05   -0.17474E-08  1376   0.990E-04    0.626E-03
DAV:  12    -0.376341117229E+02    0.10122E-05   -0.37570E-09   928   0.673E-04    0.212E-03
DAV:  13    -0.376341114415E+02    0.28142E-06   -0.16466E-09   784   0.450E-04
   1 F= -.37634111E+02 E0= -.37634111E+02  d E =-.476809E-24

Electric field gradients (V/A^2)
---------------------------------------------------------------------
 ion       V_xx      V_yy      V_zz      V_xy      V_xz      V_yz
---------------------------------------------------------------------
   1       0.000     0.000    -0.000     0.002     0.002     0.002
   2       0.000     0.000    -0.000    -0.001    -0.001    -0.001
```

For an error bar it is repeated in LAK, on a 7×7×7 mesh of k-points. Its settings, its last cycles and its gradients are:

```
ENCUT = 600
LASPH = True
EDIFF = 4e-07
ISMEAR = 0
SIGMA = 0.03
METAGGA = LAK
LEFG = True

       N       E                     dE             d eps       ncg     rms          rms(c)
DAV:  11     0.416950342203E+02   -0.76318E-06   -0.27598E-08  1104   0.162E-03    0.519E-04
DAV:  12     0.416950332204E+02   -0.99993E-06   -0.51873E-08   944   0.160E-03    0.149E-04
DAV:  13     0.416950335813E+02    0.36088E-06   -0.62052E-09   832   0.101E-03
   1 F= 0.41695034E+02 E0= 0.41695034E+02  d E =-.597762E-25

Electric field gradients (V/A^2)
---------------------------------------------------------------------
 ion       V_xx      V_yy      V_zz      V_xy      V_xz      V_yz
---------------------------------------------------------------------
   1       0.000     0.000    -0.000     0.002     0.002     0.002
   2       0.000     0.000    -0.000    -0.001    -0.001    -0.001
```

Every gradient is under 0.005×10²¹ V/m², which is the numerical noise.

| Site | Atoms | Vzz (10²¹ V/m²) | η |
| --- | --- | --- | --- |
| Ga1 | 1 | +0.000 ± <0.001 | none |
| Sb1 | 1 | +0.000 ± <0.001 | none |

## Mössbauer parameters from our DFT code

A Mössbauer spectrum senses three things at a nucleus. The electrons' density there moves the centre of the lines, which is the isomer shift. An electric field gradient splits them through the nucleus's quadrupole moment, and a magnetic field splits them through its magnetic moment.

The VASP runs don't give the electrons' total density at a nucleus, so a second plane-wave program, our DFT code, was given the same cell and atomic positions for F1-1, LaCuSb2, Cu2Sb and GaSb. It was set to use r²SCAN and HSE06, a cutoff of 500 eV, Gaussian smearing and no spin–orbit coupling, with the atoms held still. Its PAW datasets are its own defaults, not VASP's. It was given no Hubbard U. HSE06 wasn't run for F1-1, as this study leaves it out for a phase that is taken as a metal and has more than 12 atoms in its cell.

Our DFT code returns values at every nucleus. Those at Sb, which this study treats as a Mössbauer element, are listed below, rounded and with the atoms numbered as in VASP's tables. The column 'density' is the electrons' density at the nucleus in e/Å³. The last six columns are the Cartesian components of the electric field gradient in 10²¹ V/m².

```
F1-1, r²SCAN, 8×6×2 k-points, smearing of 0.1 eV
warnings on these values: symmetry_narrowed_by_mesh, gradients_without_spin_orbit
atom site       density       xx       yy       zz       xy       xz       yz
  17 Sb1    1349252.489   26.973   -5.916  -21.057    0.156    6.034    0.136
  18 Sb2    1349246.995   -2.116    2.272   -0.156    0.027   -3.151   -0.020
  19 Sb3    1349221.839    0.972   -8.986    8.014    0.084   -2.977   -0.108
  20 Sb4    1349240.254    0.353   -0.756    0.403    0.134   -9.339    0.036
  21 Sb5    1349266.395   -1.640   -2.839    4.479    0.107   12.373    0.158
  22 Sb6    1349208.638   17.242  -10.653   -6.589    0.060   -9.987   -0.016
```

```
LaCuSb2, r²SCAN, 7×7×3 k-points, smearing of 0.1 eV
warnings on these values: gradients_without_spin_orbit
atom site       density       xx       yy       zz       xy       xz       yz
   3 Sb1    1349245.484   19.746   19.746  -39.492    0.000    0.000    0.000
   4 Sb1    1349245.484   19.746   19.746  -39.492    0.000    0.000    0.000
   5 Sb2    1349203.715   -1.179   -1.179    2.357    0.000    0.000    0.000
   6 Sb2    1349203.715   -1.179   -1.179    2.357    0.000    0.000    0.000

LaCuSb2, HSE06, 7×7×3 k-points, smearing of 0.1 eV
warnings on these values: gradients_without_spin_orbit, filled_band_counts_differ_across_k_points
atom site       density       xx       yy       zz       xy       xz       yz
   3 Sb1    1347993.825   20.637   20.637  -41.273    0.000    0.000    0.000
   4 Sb1    1347993.825   20.637   20.637  -41.273    0.000    0.000    0.000
   5 Sb2    1347949.968   -1.669   -1.669    3.338    0.000    0.000    0.000
   6 Sb2    1347949.968   -1.669   -1.669    3.338    0.000    0.000    0.000
```

```
Cu2Sb, r²SCAN, 8×8×5 k-points, smearing of 0.1 eV
warnings on these values: gradients_without_spin_orbit
atom site       density       xx       yy       zz       xy       xz       yz
   5 Sb1    1349231.309    4.282    4.282   -8.564    0.000    0.000    0.000
   6 Sb1    1349231.309    4.282    4.282   -8.564    0.000    0.000    0.000

Cu2Sb, HSE06, 8×8×5 k-points, smearing of 0.1 eV
warnings on these values: gradients_without_spin_orbit, filled_band_counts_differ_across_k_points
atom site       density       xx       yy       zz       xy       xz       yz
   5 Sb1    1347981.021    5.216    5.216  -10.431    0.000    0.000    0.000
   6 Sb1    1347981.021    5.216    5.216  -10.431    0.000    0.000    0.000
```

```
GaSb, r²SCAN, 5×5×5 k-points, smearing of 0.03 eV
warnings on these values: gradients_without_spin_orbit
atom site       density       xx       yy       zz       xy       xz       yz
   2 Sb1    1349210.330    0.000    0.000    0.000    0.000    0.000    0.000

GaSb, HSE06, 5×5×5 k-points, smearing of 0.03 eV
warnings on these values: gradients_without_spin_orbit
atom site       density       xx       yy       zz       xy       xz       yz
   2 Sb1    1347954.867    0.000    0.000    0.000    0.000    0.000    0.000
```

The warning gradients_without_spin_orbit means that spin–orbit coupling, which was left out, can change the field gradients at and near heavy atoms. The warning filled_band_counts_differ_across_k_points means that more bands are filled at some k-points than at others, as in a metal. The warning symmetry_narrowed_by_mesh means that the k-mesh has less symmetry than the crystal and the electrons take the mesh's, so like atoms can differ and a gradient can gain parts that the crystal's symmetry forbids.

Where a site has several atoms, its value is their mean. Where r²SCAN gives a and HSE06 gives b, the result is (a + b)/2 ± |a − b|/2. That ± shows how much the choice of functional matters. It leaves out any error that both runs share, such as from the structure or from the atoms' vibrations. A value that rests on one functional names it and has no ±, which doesn't make it more certain.

The isomer shift between two sites of one isotope is δ = α Δρ, where Δρ is the difference between the electrons' densities at their nuclei. The factor α depends on how the nucleus's size changes when it is excited, and can have either sign. These runs don't give α, so no shift is stated in mm/s, and whether a spectrometer would resolve two sites is left open. The ratios between one element's differences in density are still those between its differences in isomer shift. A measured line also moves with the atoms' vibrations (the second-order Doppler shift), which isn't included.

Nearly all of the density at a nucleus comes from the innermost shells, which bonding hardly changes, and its total depends on the functional. So a difference is only taken within one functional, from a calculated site that serves as the element's zero. The zero for Sb is Sb1 of LaCuSb2. There r²SCAN's total minus HSE06's is 1349245.484 − 1347993.825 = +1251.659 e/Å³.

| Phase | Site | Atoms | r²SCAN | HSE06 | Density difference Δρ (e/Å³) |
| --- | --- | --- | --- | --- | --- |
| F1-1 | Sb1 | 1 | 1349252.489 − 1349245.484 = +7.005 | none | +7.00 (r²SCAN) |
| F1-1 | Sb2 | 1 | 1349246.995 − 1349245.484 = +1.511 | none | +1.51 (r²SCAN) |
| F1-1 | Sb3 | 1 | 1349221.839 − 1349245.484 = -23.645 | none | -23.64 (r²SCAN) |
| F1-1 | Sb4 | 1 | 1349240.254 − 1349245.484 = -5.230 | none | -5.23 (r²SCAN) |
| F1-1 | Sb5 | 1 | 1349266.395 − 1349245.484 = +20.911 | none | +20.91 (r²SCAN) |
| F1-1 | Sb6 | 1 | 1349208.638 − 1349245.484 = -36.846 | none | -36.85 (r²SCAN) |
| LaCuSb2 | Sb1 | 2 | 1349245.484 − 1349245.484 = +0.000 | 1347993.825 − 1347993.825 = +0.000 | 0 (by definition) |
| LaCuSb2 | Sb2 | 2 | 1349203.715 − 1349245.484 = -41.769 | 1347949.968 − 1347993.825 = -43.857 | -42.81 ± 1.04 |
| Cu2Sb | Sb1 | 2 | 1349231.309 − 1349245.484 = -14.175 | 1347981.021 − 1347993.825 = -12.804 | -13.49 ± 0.69 |
| GaSb | Sb1 | 1 | 1349210.330 − 1349245.484 = -35.154 | 1347954.867 − 1347993.825 = -38.958 | -37.06 ± 1.90 |

Among the sites of Sb in F1-1, Sb5 and Sb6 lie farthest apart in density, and so in isomer shift. Their difference is 1349266.395 − 1349208.638 = +57.757 e/Å³ in r²SCAN. Between F1-1 and a competing phase, the two sites of Sb in the table that an isomer shift would separate least are Sb2 of F1-1 and Sb1 of LaCuSb2. Their difference is 1349246.995 − 1349245.484 = +1.511 e/Å³ in r²SCAN.

The field gradient sets the quadrupole splitting, and our DFT code's is a second program's value to set beside VASP's. Each atom's tensor above is diagonalised by itself, and the site's eigenvalues are named so that |Vzz| ≥ |Vyy| ≥ |Vxx|. The asymmetry is η = (Vxx − Vyy)/Vzz. It is left out where |Vzz| is under 0.05 × 10²¹ V/m², since it is then a ratio of two nearly vanishing numbers. The eigenvalues are in 10²¹ V/m².

| Phase | Site | Functional | Vxx | Vyy | Vzz | η |
| --- | --- | --- | --- | --- | --- | --- |
| F1-1 | Sb1 | r²SCAN | -5.916 | -21.804 | +27.720 | (-5.916 − (-21.804))/27.720 = 0.573 |
| F1-1 | Sb2 | r²SCAN | +2.155 | +2.281 | -4.436 | (2.155 − 2.281)/(-4.436) = 0.028 |
| F1-1 | Sb3 | r²SCAN | -0.118 | -8.987 | +9.105 | (-0.118 − (-8.987))/9.105 = 0.974 |
| F1-1 | Sb4 | r²SCAN | -0.755 | -8.963 | +9.717 | (-0.755 − (-8.963))/9.717 = 0.845 |
| F1-1 | Sb5 | r²SCAN | -2.841 | -11.326 | +14.167 | (-2.841 − (-11.326))/14.167 = 0.599 |
| F1-1 | Sb6 | r²SCAN | -10.221 | -10.653 | +20.874 | (-10.221 − (-10.653))/20.874 = 0.021 |
| LaCuSb2 | Sb1 | r²SCAN | +19.746 | +19.746 | -39.492 | (19.746 − 19.746)/(-39.492) = 0.000 |
| LaCuSb2 | Sb1 | HSE06 | +20.637 | +20.637 | -41.273 | (20.637 − 20.637)/(-41.273) = 0.000 |
| LaCuSb2 | Sb2 | r²SCAN | -1.179 | -1.179 | +2.357 | (-1.179 − (-1.179))/2.357 = 0.000 |
| LaCuSb2 | Sb2 | HSE06 | -1.669 | -1.669 | +3.338 | (-1.669 − (-1.669))/3.338 = 0.000 |
| Cu2Sb | Sb1 | r²SCAN | +4.282 | +4.282 | -8.564 | (4.282 − 4.282)/(-8.564) = 0.000 |
| Cu2Sb | Sb1 | HSE06 | +5.216 | +5.216 | -10.431 | (5.216 − 5.216)/(-10.431) = 0.000 |
| GaSb | Sb1 | r²SCAN | +0.000 | +0.000 | +0.000 | none |
| GaSb | Sb1 | HSE06 | +0.000 | +0.000 | +0.000 | none |

Taken together, the runs give these gradients.

| Phase | Site | Atoms | Vzz (10²¹ V/m²) | η |
| --- | --- | --- | --- | --- |
| F1-1 | Sb1 | 1 | +27.72 (r²SCAN) | 0.57 (r²SCAN) |
| F1-1 | Sb2 | 1 | -4.44 (r²SCAN) | 0.03 (r²SCAN) |
| F1-1 | Sb3 | 1 | +9.11 (r²SCAN) | 0.97 (r²SCAN) |
| F1-1 | Sb4 | 1 | +9.72 (r²SCAN) | 0.84 (r²SCAN) |
| F1-1 | Sb5 | 1 | +14.17 (r²SCAN) | 0.60 (r²SCAN) |
| F1-1 | Sb6 | 1 | +20.87 (r²SCAN) | 0.02 (r²SCAN) |
| LaCuSb2 | Sb1 | 2 | -40.38 ± 0.89 | 0.00 ± <0.01 |
| LaCuSb2 | Sb2 | 2 | +2.85 ± 0.49 | 0.00 ± <0.01 |
| Cu2Sb | Sb1 | 2 | -9.50 ± 0.93 | 0.00 ± <0.01 |
| GaSb | Sb1 | 1 | +0.00 ± <0.01 | none |

The DFT code runs printed above had no spin, so they give no magnetic field at a nucleus.

## Pictures

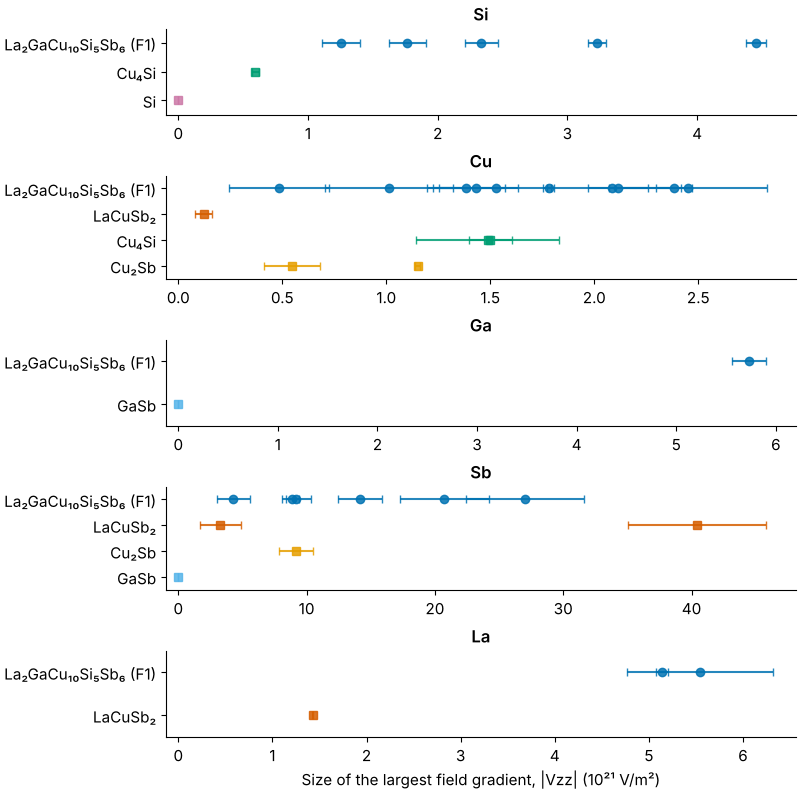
The size of the largest principal field gradient, |Vzz|, at each site of La2GaCu10Si5Sb6 (F1), as circles, and of its competing phases, as squares, in VASP's r²SCAN. A bar is the change to LAK. Each element has its own scale.

Each is the whole time from the start to the converged result. Like runs can differ several times over from one machine to another.

```
Our DFT code, r²SCAN, densities at the nuclei, La2GaCu10Si5Sb6 (F1-1), 24 atoms, 500 eV, 8×6×2 k-points: 1.6 min on 16 virtual CPU cores (Intel(R) Xeon(R) Processor)
Our DFT code, r²SCAN, densities at the nuclei, LaCuSb2, 8 atoms, 500 eV, 7×7×3 k-points: 0.18 min on 16 virtual CPU cores (Intel(R) Xeon(R) Processor @ 2.70GHz)
Our DFT code, HSE06, densities at the nuclei, LaCuSb2, 8 atoms, 500 eV, 7×7×3 k-points: 1.9 min on 16 virtual CPU cores (Intel(R) Xeon(R) Processor @ 2.50GHz)
Our DFT code, r²SCAN, densities at the nuclei, Cu2Sb, 6 atoms, 500 eV, 8×8×5 k-points: 0.18 min on 16 virtual CPU cores (Intel(R) Xeon(R) Processor @ 2.70GHz)
Our DFT code, HSE06, densities at the nuclei, Cu2Sb, 6 atoms, 500 eV, 8×8×5 k-points: 0.87 min on 16 virtual CPU cores (Intel(R) Xeon(R) Processor @ 2.70GHz)
Our DFT code, r²SCAN, densities at the nuclei, GaSb, 2 atoms, 500 eV, 5×5×5 k-points: 0.05 min on 16 virtual CPU cores (Intel(R) Xeon(R) Processor @ 2.50GHz)
Our DFT code, HSE06, densities at the nuclei, GaSb, 2 atoms, 500 eV, 5×5×5 k-points: 0.13 min on 16 virtual CPU cores (Intel(R) Xeon(R) Processor @ 2.50GHz)
```

## Warnings and later runs

These are from the report's output for this calculation, and apply here too.

Warning: VASP freezes the atoms' inner shells, so their response is missing from its field gradients, and from their ±. In tests with a second program, our DFT code, freezing them usually left the gradients too small at Ga and Sb, often by more than such a ±. Any quadrupole coupling, splitting or resonance there would share that error.

Further known sources of error: the mesh of k-points or wave vectors; the PAW files or their frozen cores.
